# Raman spectra of a single crystal: Ba5Eu2Se4O16, polymorph S1

The nominal charges in Ba5Eu2Se4O16 are Ba +2, Eu +3, Se +4 and O -2.

The modes are from r²SCAN+rVV10 with a Hubbard U of 3.59 eV on Eu, and the response to a field from HSE06, in our DFT code. The log of the vibrations tells of the spins and the U.

A single crystal shows a mode's Raman tensor entry by entry. With the laser polarised along i and the analyser along j, a line's area goes as the square of the entry ij, summed over a degenerate mode's partners, times (ν₀ − ν)⁴ (n + 1)/ν, as in a powder. So turning the crystal sorts the lines by symmetry. The tensors are those calculated for the Raman spectrum, in the Cartesian axes of the relaxed cell, and are printed in its log.

The largest area is that of the mode at 807 cm⁻¹ (A) in the geometry zz, where the squared entry is 40.2339 Å⁴/amu. With that as 100, at 532 nm and 300 K, the areas are:

| cm⁻¹ | Symmetry | xx | yy | zz | yz | xz | xy |
| --- | --- | --- | --- | --- | --- | --- | --- |
| 36.3 | A | 0.0 | 0.4 | 0.5 | 0.0 | 0.0 | 0.0 |
| 47.3 | B | 0.0 | 0.0 | 0.0 | 2.4 | 0.0 | 0.3 |
| 50.8 | A | 4.0 | 1.1 | 10.6 | 0.0 | 1.2 | 0.0 |
| 54.1 | B | 0.0 | 0.0 | 0.0 | 4.0 | 0.0 | 0.4 |
| 56.3 | A | 1.0 | 0.1 | 2.1 | 0.0 | 0.0 | 0.0 |
| 58.1 | B | 0.0 | 0.0 | 0.0 | 0.1 | 0.0 | 0.0 |
| 58.3 | A | 4.9 | 3.1 | 0.0 | 0.0 | 0.0 | 0.0 |
| 60.7 | B | 0.0 | 0.0 | 0.0 | 0.0 | 0.0 | 0.1 |
| 64.8 | A | 0.1 | 0.8 | 0.2 | 0.0 | 0.0 | 0.0 |
| 65.9 | A | 1.2 | 0.3 | 2.9 | 0.0 | 0.8 | 0.0 |
| 67.0 | A | 0.0 | 0.9 | 0.1 | 0.0 | 0.0 | 0.0 |
| 68.0 | B | 0.0 | 0.0 | 0.0 | 0.0 | 0.0 | 0.0 |
| 69.0 | B | 0.0 | 0.0 | 0.0 | 0.3 | 0.0 | 0.5 |
| 73.3 | A | 0.6 | 1.4 | 2.4 | 0.0 | 0.1 | 0.0 |
| 74.4 | A | 0.1 | 0.0 | 1.7 | 0.0 | 0.1 | 0.0 |
| 74.9 | B | 0.0 | 0.0 | 0.0 | 0.2 | 0.0 | 0.2 |
| 78.2 | A | 1.2 | 1.5 | 27.9 | 0.0 | 0.9 | 0.0 |
| 78.4 | B | 0.0 | 0.0 | 0.0 | 0.4 | 0.0 | 0.4 |
| 80.2 | B | 0.0 | 0.0 | 0.0 | 0.2 | 0.0 | 0.0 |
| 82.5 | A | 2.0 | 1.9 | 0.1 | 0.0 | 0.2 | 0.0 |
| 82.9 | B | 0.0 | 0.0 | 0.0 | 0.4 | 0.0 | 0.0 |
| 83.4 | A | 0.1 | 0.0 | 0.2 | 0.0 | 0.7 | 0.0 |
| 85.4 | B | 0.0 | 0.0 | 0.0 | 0.5 | 0.0 | 0.2 |
| 87.5 | A | 0.4 | 0.9 | 2.8 | 0.0 | 0.8 | 0.0 |
| 88.2 | B | 0.0 | 0.0 | 0.0 | 0.2 | 0.0 | 0.1 |
| 90.9 | B | 0.0 | 0.0 | 0.0 | 0.2 | 0.0 | 0.0 |
| 91.2 | A | 7.7 | 7.1 | 31.2 | 0.0 | 0.0 | 0.0 |
| 93.1 | A | 4.3 | 0.2 | 16.1 | 0.0 | 1.3 | 0.0 |
| 95.8 | B | 0.0 | 0.0 | 0.0 | 0.1 | 0.0 | 0.2 |
| 97.5 | A | 4.3 | 0.1 | 0.6 | 0.0 | 1.6 | 0.0 |
| 98.7 | B | 0.0 | 0.0 | 0.0 | 0.0 | 0.0 | 0.0 |
| 99.7 | A | 1.9 | 0.0 | 2.7 | 0.0 | 0.4 | 0.0 |
| 101.8 | B | 0.0 | 0.0 | 0.0 | 0.1 | 0.0 | 0.1 |
| 103.9 | A | 0.6 | 0.1 | 0.1 | 0.0 | 0.1 | 0.0 |
| 104.8 | B | 0.0 | 0.0 | 0.0 | 0.4 | 0.0 | 1.2 |
| 107.5 | A | 4.4 | 7.1 | 0.0 | 0.0 | 0.1 | 0.0 |
| 109.3 | A | 0.7 | 0.0 | 0.0 | 0.0 | 0.1 | 0.0 |
| 109.9 | B | 0.0 | 0.0 | 0.0 | 0.3 | 0.0 | 0.1 |
| 111.8 | A | 1.3 | 1.7 | 0.1 | 0.0 | 0.1 | 0.0 |
| 116.4 | A | 3.8 | 0.1 | 1.1 | 0.0 | 0.1 | 0.0 |
| 117.1 | B | 0.0 | 0.0 | 0.0 | 0.7 | 0.0 | 0.0 |
| 118.3 | B | 0.0 | 0.0 | 0.0 | 0.1 | 0.0 | 0.0 |
| 119.0 | A | 3.9 | 0.0 | 0.4 | 0.0 | 0.1 | 0.0 |
| 125.7 | B | 0.0 | 0.0 | 0.0 | 2.4 | 0.0 | 0.0 |
| 126.0 | A | 4.6 | 1.1 | 2.4 | 0.0 | 0.3 | 0.0 |
| 129.2 | A | 15.3 | 0.0 | 1.4 | 0.0 | 2.0 | 0.0 |
| 131.6 | A | 0.4 | 0.1 | 0.1 | 0.0 | 0.1 | 0.0 |
| 134.5 | B | 0.0 | 0.0 | 0.0 | 0.1 | 0.0 | 0.1 |
| 136.2 | A | 1.1 | 0.9 | 2.1 | 0.0 | 0.1 | 0.0 |
| 137.2 | B | 0.0 | 0.0 | 0.0 | 1.1 | 0.0 | 0.1 |
| 138.8 | B | 0.0 | 0.0 | 0.0 | 0.0 | 0.0 | 0.1 |
| 142.4 | A | 0.1 | 0.1 | 1.9 | 0.0 | 0.4 | 0.0 |
| 143.6 | B | 0.0 | 0.0 | 0.0 | 0.7 | 0.0 | 1.4 |
| 144.3 | A | 0.1 | 0.0 | 0.5 | 0.0 | 0.2 | 0.0 |
| 145.3 | B | 0.0 | 0.0 | 0.0 | 0.9 | 0.0 | 1.0 |
| 148.0 | B | 0.0 | 0.0 | 0.0 | 0.3 | 0.0 | 2.5 |
| 150.5 | A | 7.3 | 0.8 | 4.6 | 0.0 | 0.2 | 0.0 |
| 151.9 | B | 0.0 | 0.0 | 0.0 | 0.1 | 0.0 | 0.0 |
| 153.0 | A | 8.1 | 0.2 | 8.3 | 0.0 | 0.0 | 0.0 |
| 154.1 | A | 2.8 | 2.5 | 0.0 | 0.0 | 0.2 | 0.0 |
| 156.8 | B | 0.0 | 0.0 | 0.0 | 0.7 | 0.0 | 0.1 |
| 157.4 | B | 0.0 | 0.0 | 0.0 | 0.1 | 0.0 | 0.0 |
| 160.9 | A | 0.1 | 0.6 | 0.1 | 0.0 | 0.2 | 0.0 |
| 161.9 | B | 0.0 | 0.0 | 0.0 | 0.2 | 0.0 | 0.0 |
| 162.5 | A | 0.5 | 8.7 | 0.1 | 0.0 | 0.1 | 0.0 |
| 165.4 | B | 0.0 | 0.0 | 0.0 | 0.1 | 0.0 | 0.1 |
| 166.3 | A | 0.5 | 0.2 | 0.0 | 0.0 | 0.0 | 0.0 |
| 167.0 | B | 0.0 | 0.0 | 0.0 | 0.4 | 0.0 | 1.0 |
| 171.5 | B | 0.0 | 0.0 | 0.0 | 0.6 | 0.0 | 0.3 |
| 173.3 | A | 0.2 | 3.8 | 3.2 | 0.0 | 0.0 | 0.0 |
| 174.9 | B | 0.0 | 0.0 | 0.0 | 4.5 | 0.0 | 3.6 |
| 179.6 | B | 0.0 | 0.0 | 0.0 | 0.0 | 0.0 | 0.0 |
| 184.7 | B | 0.0 | 0.0 | 0.0 | 0.0 | 0.0 | 1.7 |
| 184.8 | A | 4.7 | 0.0 | 14.0 | 0.0 | 1.3 | 0.0 |
| 187.0 | A | 2.8 | 2.2 | 6.7 | 0.0 | 0.6 | 0.0 |
| 189.3 | A | 10.9 | 0.9 | 9.0 | 0.0 | 2.4 | 0.0 |
| 191.8 | B | 0.0 | 0.0 | 0.0 | 0.4 | 0.0 | 0.4 |
| 195.4 | A | 1.2 | 1.1 | 0.2 | 0.0 | 1.8 | 0.0 |
| 201.1 | A | 1.2 | 0.5 | 1.6 | 0.0 | 0.0 | 0.0 |
| 201.3 | B | 0.0 | 0.0 | 0.0 | 0.6 | 0.0 | 0.1 |
| 202.5 | A | 0.4 | 0.6 | 0.0 | 0.0 | 0.0 | 0.0 |
| 206.7 | B | 0.0 | 0.0 | 0.0 | 0.0 | 0.0 | 1.0 |
| 206.9 | A | 0.0 | 0.1 | 0.1 | 0.0 | 0.1 | 0.0 |
| 212.2 | B | 0.0 | 0.0 | 0.0 | 0.3 | 0.0 | 0.1 |
| 215.1 | B | 0.0 | 0.0 | 0.0 | 1.1 | 0.0 | 0.6 |
| 216.9 | B | 0.0 | 0.0 | 0.0 | 0.2 | 0.0 | 0.8 |
| 219.8 | A | 1.0 | 2.1 | 0.4 | 0.0 | 1.0 | 0.0 |
| 222.0 | B | 0.0 | 0.0 | 0.0 | 2.6 | 0.0 | 0.1 |
| 226.3 | A | 2.4 | 0.0 | 0.0 | 0.0 | 2.5 | 0.0 |
| 227.6 | B | 0.0 | 0.0 | 0.0 | 0.3 | 0.0 | 1.3 |
| 233.1 | A | 0.0 | 0.0 | 0.0 | 0.0 | 0.1 | 0.0 |
| 234.0 | A | 1.3 | 1.1 | 0.1 | 0.0 | 0.6 | 0.0 |
| 234.4 | B | 0.0 | 0.0 | 0.0 | 0.2 | 0.0 | 0.0 |
| 237.3 | B | 0.0 | 0.0 | 0.0 | 0.4 | 0.0 | 3.6 |
| 238.0 | A | 0.2 | 0.4 | 0.0 | 0.0 | 1.5 | 0.0 |
| 244.8 | A | 2.2 | 4.2 | 0.3 | 0.0 | 0.4 | 0.0 |
| 251.3 | B | 0.0 | 0.0 | 0.0 | 2.5 | 0.0 | 0.2 |
| 253.4 | A | 0.9 | 0.1 | 0.0 | 0.0 | 0.0 | 0.0 |
| 271.3 | A | 0.0 | 2.0 | 0.8 | 0.0 | 0.0 | 0.0 |
| 285.9 | B | 0.0 | 0.0 | 0.0 | 0.4 | 0.0 | 0.0 |
| 300.3 | B | 0.0 | 0.0 | 0.0 | 0.0 | 0.0 | 0.4 |
| 321.8 | B | 0.0 | 0.0 | 0.0 | 0.9 | 0.0 | 0.4 |
| 341.3 | A | 9.5 | 20.2 | 0.0 | 0.0 | 1.2 | 0.0 |
| 344.0 | A | 2.6 | 9.1 | 0.0 | 0.0 | 1.7 | 0.0 |
| 353.7 | B | 0.0 | 0.0 | 0.0 | 0.0 | 0.0 | 24.2 |
| 355.0 | B | 0.0 | 0.0 | 0.0 | 1.0 | 0.0 | 9.9 |
| 355.4 | A | 0.0 | 0.7 | 0.2 | 0.0 | 4.6 | 0.0 |
| 359.2 | A | 0.3 | 0.3 | 0.2 | 0.0 | 1.7 | 0.0 |
| 362.0 | B | 0.0 | 0.0 | 0.0 | 0.3 | 0.0 | 1.4 |
| 369.4 | A | 0.0 | 0.3 | 0.9 | 0.0 | 1.2 | 0.0 |
| 378.2 | A | 0.0 | 0.0 | 0.0 | 0.0 | 0.0 | 0.0 |
| 378.2 | B | 0.0 | 0.0 | 0.0 | 11.1 | 0.0 | 3.2 |
| 379.2 | B | 0.0 | 0.0 | 0.0 | 0.6 | 0.0 | 16.9 |
| 381.0 | A | 0.0 | 0.0 | 0.3 | 0.0 | 0.1 | 0.0 |
| 383.3 | A | 3.4 | 1.2 | 0.2 | 0.0 | 0.4 | 0.0 |
| 384.4 | A | 2.5 | 0.5 | 3.4 | 0.0 | 1.9 | 0.0 |
| 386.6 | B | 0.0 | 0.0 | 0.0 | 0.9 | 0.0 | 0.9 |
| 388.5 | B | 0.0 | 0.0 | 0.0 | 1.1 | 0.0 | 1.4 |
| 388.9 | A | 0.1 | 0.3 | 0.1 | 0.0 | 0.1 | 0.0 |
| 390.1 | B | 0.0 | 0.0 | 0.0 | 0.1 | 0.0 | 1.0 |
| 395.1 | A | 0.6 | 0.4 | 0.1 | 0.0 | 0.1 | 0.0 |
| 396.3 | B | 0.0 | 0.0 | 0.0 | 0.0 | 0.0 | 0.2 |
| 398.8 | A | 0.2 | 0.4 | 0.1 | 0.0 | 0.0 | 0.0 |
| 401.9 | B | 0.0 | 0.0 | 0.0 | 0.0 | 0.0 | 0.0 |
| 428.7 | A | 0.0 | 0.0 | 0.0 | 0.0 | 0.0 | 0.0 |
| 431.6 | B | 0.0 | 0.0 | 0.0 | 2.3 | 0.0 | 0.1 |
| 432.9 | A | 5.5 | 0.2 | 0.1 | 0.0 | 1.1 | 0.0 |
| 440.2 | B | 0.0 | 0.0 | 0.0 | 0.0 | 0.0 | 0.2 |
| 441.8 | B | 0.0 | 0.0 | 0.0 | 0.8 | 0.0 | 2.7 |
| 442.7 | A | 0.4 | 0.7 | 0.8 | 0.0 | 0.5 | 0.0 |
| 448.5 | B | 0.0 | 0.0 | 0.0 | 0.4 | 0.0 | 0.6 |
| 449.3 | A | 0.0 | 0.1 | 0.3 | 0.0 | 0.1 | 0.0 |
| 518.2 | B | 0.0 | 0.0 | 0.0 | 0.0 | 0.0 | 0.1 |
| 551.2 | A | 0.1 | 0.1 | 1.8 | 0.0 | 0.1 | 0.0 |
| 580.8 | B | 0.0 | 0.0 | 0.0 | 0.0 | 0.0 | 0.1 |
| 682.2 | A | 0.1 | 0.1 | 0.0 | 0.0 | 0.0 | 0.0 |
| 684.3 | B | 0.0 | 0.0 | 0.0 | 0.9 | 0.0 | 0.4 |
| 693.8 | B | 0.0 | 0.0 | 0.0 | 0.0 | 0.0 | 1.4 |
| 695.9 | A | 0.0 | 0.0 | 0.1 | 0.0 | 0.0 | 0.0 |
| 709.5 | A | 7.2 | 41.2 | 0.0 | 0.0 | 1.7 | 0.0 |
| 716.8 | B | 0.0 | 0.0 | 0.0 | 0.0 | 0.0 | 0.1 |
| 721.5 | B | 0.0 | 0.0 | 0.0 | 0.0 | 0.0 | 0.0 |
| 723.4 | B | 0.0 | 0.0 | 0.0 | 0.1 | 0.0 | 0.6 |
| 727.8 | A | 6.9 | 94.5 | 10.5 | 0.0 | 0.1 | 0.0 |
| 734.4 | A | 28.7 | 5.2 | 0.1 | 0.0 | 0.0 | 0.0 |
| 740.8 | B | 0.0 | 0.0 | 0.0 | 2.2 | 0.0 | 0.0 |
| 741.7 | B | 0.0 | 0.0 | 0.0 | 0.2 | 0.0 | 0.0 |
| 746.3 | A | 77.2 | 32.0 | 34.8 | 0.0 | 0.3 | 0.0 |
| 750.4 | A | 6.0 | 0.6 | 12.7 | 0.0 | 1.0 | 0.0 |
| 756.0 | A | 2.9 | 0.0 | 4.9 | 0.0 | 0.1 | 0.0 |
| 769.3 | B | 0.0 | 0.0 | 0.0 | 0.0 | 0.0 | 0.0 |
| 795.8 | B | 0.0 | 0.0 | 0.0 | 0.4 | 0.0 | 0.1 |
| 807.0 | A | 71.2 | 94.8 | 100.0 | 0.0 | 7.3 | 0.0 |
| 812.3 | A | 9.5 | 17.8 | 12.5 | 0.0 | 0.9 | 0.0 |
| 820.0 | B | 0.0 | 0.0 | 0.0 | 0.0 | 0.0 | 0.0 |
| 825.3 | B | 0.0 | 0.0 | 0.0 | 0.1 | 0.0 | 0.5 |
| 827.1 | B | 0.0 | 0.0 | 0.0 | 1.3 | 0.0 | 1.6 |
| 827.4 | A | 1.0 | 2.0 | 0.7 | 0.0 | 0.0 | 0.0 |
| 830.3 | A | 42.7 | 2.6 | 6.3 | 0.0 | 1.8 | 0.0 |

The polar modes' values are for transverse waves, and a geometry that makes a longitudinal or an oblique wave would shift them.

The Raman tensors are static ones, which hold for a laser well below the crystal's electronic transitions. On its k-mesh, r²SCAN+rVV10+U gives a gap of 1.57 eV and a smallest direct gap of 1.68 eV. The HSE06 run for the field gives a gap of 3.15 eV on its own mesh. The laser's 2.33 eV lies within the range of these gaps, so the light may be absorbed, and the scattering may be resonant or nearly so.

These gaps are only a guide to where absorption starts, since semilocal functionals tend to make gaps too small, a k-mesh can miss the band edges, and excitons are left out. The modes' frequencies and symmetries don't depend on the laser, but the strengths are those of scattering far from resonance, and a spectrum measured with this laser may have different ones.

A band gap doesn't give the energies of any transitions within the f shell of Eu, which can lie below it. One near the laser's energy could change the lines' strengths.

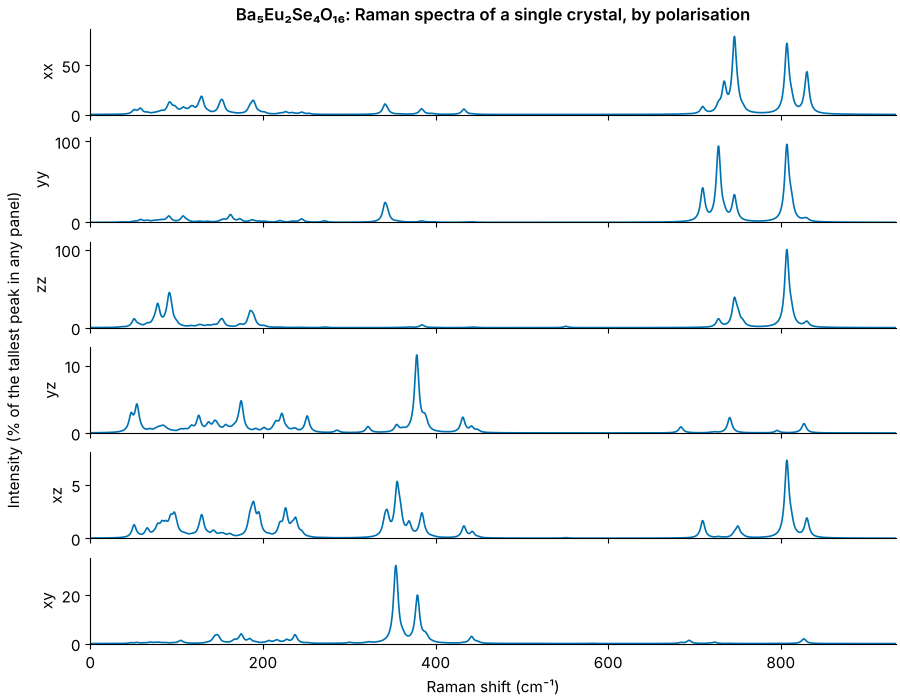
The Raman spectra of a single crystal of polymorph S1 of Ba5Eu2Se4O16 at 532 nm and 300 K, with resonance left out. Each panel's two letters are the Cartesian axes along which the incoming and the scattered light are polarised, and each has its own scale. Lines are drawn 6 cm⁻¹ wide.
